# Band edges against the vacuum: Na3Hg2HN6O19, polymorph F1

The nominal charges in Na3Hg2HN6O19 are Na +1, Hg +2, H +1, N +5 and O -2.

## Set-up

The slabs are cut from F1-1, the ordering of polymorph F1 that stands for the most weight at 300 K, 98%. The slabs are those of the surface energies, with the same indices.

A crystal's levels have no zero of their own, so a slab ties them to the vacuum. A thin slab's own levels are moved by its faces and by confinement, so the crystal's edges are carried into it instead, by the potential at the cores of the atoms in its middle. The ionisation energy runs from the valence top to the vacuum, and the electron affinity from the conduction bottom. Both depend on the face, through its dipole.

## The crystal

In r²SCAN+rVV10 on a 3×3×2 mesh, VASP printed the potential at each atom's core, and the levels at the k-points of the two edges:

```
 average (electrostatic) potential at core
       1 -37.0894       2 -37.0894       3-130.8465       4-130.9456       5-130.5105
       6-130.9456       7-130.6139       8-130.8465       9-131.2293      10-131.2293
      11-130.6139      12-130.9645      13-130.5105      14-130.9645      15-123.1228
      16-123.7438      17-122.7797      18-123.4019      19-123.1579      20-122.6835
      21-122.7659      22-123.4655      23-123.1566      24-122.9939      25-123.2195
      26-122.7707      27-122.6984      28-123.2410      29-123.0102      30-123.2195
      31-123.7438      32-123.4932      33-123.1581      34-122.7659      35-123.1579
      36-122.7707      37-123.0102      38-122.7797      39-123.1581      40-122.8168
      41-123.4019      42-122.9939      43-123.4932      44-122.8168      45-122.6984
      46-123.4655      47-122.6730      48-122.6730      49-123.1566      50-123.1228
      51-122.6835      52-123.2410      53 -50.2548      54 -50.0949      55 -50.2650
      56 -50.0949      57 -50.2548      58 -50.2650      59 -97.9870      60 -98.1007
      61 -97.9870      62 -98.1007

 k-point     2 :       0.3333    0.0000    0.0000
  band No.  band energies     occupation 
    204       0.7159      2.00000
    205       0.7469      2.00000
    206       0.7836      2.00000
    207       3.7998      0.00000
    208       3.8725      0.00000
    209       4.2951      0.00000

 k-point     1 :       0.0000    0.0000    0.0000
  band No.  band energies     occupation 
    204       0.7078      2.00000
    205       0.7501      2.00000
    206       0.7645      2.00000
    207       3.7713      0.00000
    208       3.8822      0.00000
    209       4.2825      0.00000
```

The highest filled level is 0.784 eV and the lowest empty one 3.771, on the crystal's own zero. The band structure of this state, which has more k-points and is given with its DFT results, found its top 0.000 eV above the mesh's, so at 0.784 eV, and a gap of 2.988.

## The (110) face

The slab has 124 atoms in 2 repeats of the crystal, and as cut is 12.2 Å thick. No thicker one was run in DFT.

This is VASP's electrostatic energy of an electron, averaged over planes, on the slab's own zero. Each pair is a height above the slab's middle in Å and the energy in eV.

```
−13.00 4.062; −12.50 4.062; −12.00 4.061; −11.50 4.061; −11.00 4.060; −10.50 4.060; −10.00 4.059; −9.50 4.057; −9.00 4.056; −8.50 4.054; −8.00 4.051; −7.50 4.039; −7.00 3.971; −6.50 3.467; −6.00 2.479; −5.50 0.423; −5.00 −2.062; −4.50 −2.882; −4.00 −3.403; −3.50 −5.664; −3.00 −4.577; −2.50 −2.608; −2.00 −4.039; −1.50 −5.007; −1.00 −3.424; −0.50 −4.485; 0.00 −3.871; 0.50 −2.718; 1.00 −4.206; 1.50 −4.548; 2.00 −6.073; 2.50 −7.562; 3.00 −4.404; 3.50 −5.163; 4.00 −4.733; 4.50 −6.146; 5.00 −3.833; 5.50 −3.213; 6.00 0.176; 6.50 2.025; 7.00 2.296; 7.50 2.335; 8.00 2.340; 8.50 2.340; 9.00 2.339; 9.50 2.338; 10.00 2.337; 10.50 2.337; 11.00 2.336; 11.50 2.336; 12.00 2.336; 12.50 2.336; 13.00 2.336
```

The vacuum level, read 1.5 Å from the cell's edge, is 4.061 eV below the slab and 2.336 above it. It changes by 0.000 eV over the next 0.7 Å inward.

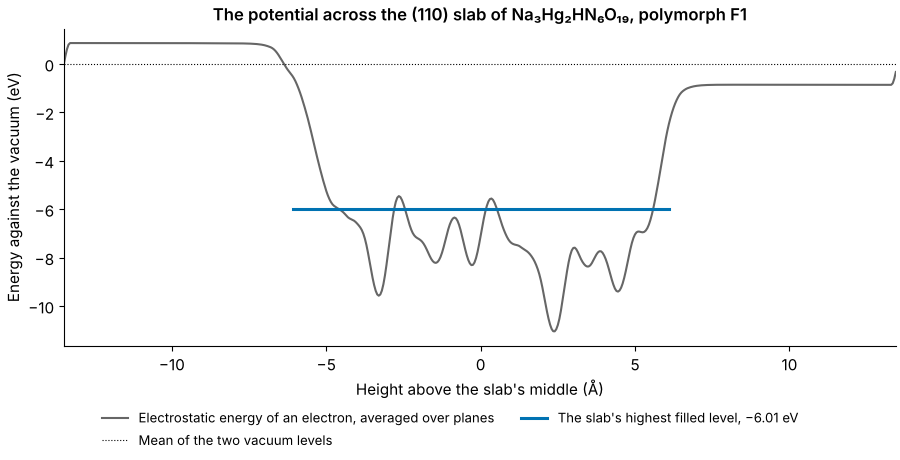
The potential across the (110) slab in r²SCAN+rVV10, with the slab's own highest filled level. The step at the cell's edge is the dipole correction.

VASP printed the potential at each atom's core, and the levels at the k-points of the slab's highest filled one and its lowest empty one:

```
 average (electrostatic) potential at core
       1 -40.3500       2 -41.1023       3 -41.7933       4 -42.2242       5-134.1429
       6-134.1960       7-134.6160       8-134.8004       9-134.2895      10-134.5449
      11-134.1811      12-135.3080      13-134.2530      14-134.9913      15-134.7272
      16-135.2124      17-135.2374      18-136.0010      19-135.7977      20-136.5380
      21-136.0208      22-135.7292      23-135.7027      24-135.9565      25-135.4642
      26-135.9426      27-135.7015      28-136.3960      29-126.2546      30-126.2090
      31-126.8232      32-126.4161      33-126.3834      34-126.2233      35-125.3953
      36-126.4551      37-126.9501      38-126.6534      39-126.8326      40-126.6651
      41-127.3267      42-127.4922      43-127.2620      44-126.3210      45-126.3585
      46-126.8802      47-126.4635      48-127.0236      49-126.4688      50-126.4375
      51-127.8267      52-127.2119      53-126.7311      54-127.1242      55-126.3783
      56-127.5479      57-126.4320      58-126.3499      59-126.9096      60-126.6317
      61-127.4562      62-127.4275      63-126.9357      64-127.2004      65-126.9276
      66-127.4842      67-127.4656      68-127.3780      69-127.9501      70-128.2207
      71-128.2572      72-127.4518      73-127.2340      74-128.2194      75-128.6876
      76-127.9097      77-128.0627      78-127.9303      79-129.2404      80-128.1265
      81-128.3317      82-127.6340      83-127.8942      84-128.6136      85-128.4643
      86-128.9091      87-128.0522      88-128.2961      89-128.2753      90-128.1935
      91-127.9418      92-128.1665      93-127.7134      94-128.1738      95-127.5930
      96-127.9138      97-127.9823      98-128.1090      99-128.9354     100-127.8309
     101-128.5806     102-127.8562     103-128.6532     104-128.6013     105 -54.7835
     106 -54.2911     107 -54.3708     108 -54.3269     109 -54.3500     110 -54.8917
     111 -54.6258     112 -54.7324     113 -55.3311     114 -55.0970     115 -55.6937
     116 -56.2768     117-101.8442     118-101.9630     119-101.8456     120-102.2644
     121-102.7533     122-103.7673     123-103.4382     124-103.4632

 k-point     4 :       0.5000    0.5000    0.0000
  band No.  band energies     occupation 
    410      -2.9092      2.00000
    411      -2.8362      2.00000
    412      -2.8097      2.00000
    413      -1.5148      0.00000
    414      -1.1084      0.00000
    415      -0.9522      0.00000

 k-point     1 :       0.0000    0.0000    0.0000
  band No.  band energies     occupation 
    410      -2.9106      2.00000
    411      -2.8288      2.00000
    412      -2.8105      2.00000
    413      -1.5747      0.00000
    414      -1.0811      0.00000
    415      -0.9958      0.00000
```

The potential at each atom's core, in eV, is compared with that at the same site of the crystal. The atoms marked as inner give the shift between the two zeros, and the others show how far the face's influence reaches.

| Atom | Height (Å) | In the slab | In the crystal | Shift | Inner |
| --- | --- | --- | --- | --- | --- |
| O 29 | −6.16 | −126.255 | −123.123 | −3.132 |  |
| N 5 | −5.53 | −134.143 | −130.846 | −3.296 |  |
| O 30 | −5.51 | −126.209 | −122.994 | −3.215 |  |
| O 31 | −5.22 | −126.823 | −123.158 | −3.665 |  |
| Na 105 | −5.21 | −54.783 | −50.265 | −4.518 |  |
| O 32 | −5.00 | −126.416 | −123.241 | −3.175 |  |
| O 35 | −5.00 | −125.395 | −122.673 | −2.722 |  |
| O 34 | −4.92 | −126.223 | −123.010 | −3.213 |  |
| H 1 | −4.85 | −40.350 | −37.089 | −3.261 |  |
| O 33 | −4.71 | −126.383 | −123.157 | −3.227 |  |
| O 36 | −4.64 | −126.455 | −123.158 | −3.297 |  |
| Na 106 | −4.47 | −54.291 | −50.255 | −4.036 |  |
| N 6 | −4.29 | −134.196 | −130.946 | −3.250 |  |
| O 37 | −4.25 | −126.950 | −123.402 | −3.548 |  |
| Na 107 | −4.25 | −54.371 | −50.255 | −4.116 |  |
| Hg 117 | −4.17 | −101.844 | −97.987 | −3.857 |  |
| N 7 | −4.10 | −134.616 | −130.964 | −3.652 |  |
| Na 108 | −4.08 | −54.327 | −50.265 | −4.062 |  |
| O 38 | −3.91 | −126.653 | −122.766 | −3.888 |  |
| O 39 | −3.63 | −126.833 | −123.158 | −3.674 |  |
| N 9 | −3.57 | −134.290 | −130.964 | −3.325 |  |
| N 8 | −3.56 | −134.800 | −131.229 | −3.571 |  |
| O 40 | −3.48 | −126.665 | −122.780 | −3.885 |  |
| O 42 | −3.35 | −127.492 | −123.402 | −4.090 |  |
| O 43 | −3.29 | −127.262 | −123.466 | −3.796 |  |
| O 41 | −3.27 | −127.327 | −123.744 | −3.583 |  |
| O 45 | −3.25 | −126.359 | −122.683 | −3.675 |  |
| O 44 | −3.23 | −126.321 | −122.780 | −3.541 |  |
| N 10 | −3.19 | −134.545 | −130.614 | −3.931 |  |
| O 48 | −3.16 | −127.024 | −123.493 | −3.530 |  |
| O 46 | −3.09 | −126.880 | −123.466 | −3.415 |  |
| O 47 | −3.06 | −126.463 | −123.219 | −3.244 |  |
| O 50 | −2.94 | −126.438 | −123.158 | −3.280 |  |
| O 49 | −2.84 | −126.469 | −122.771 | −3.698 |  |
| N 11 | −2.44 | −134.181 | −130.511 | −3.671 |  |
| N 12 | −2.40 | −135.308 | −131.229 | −4.079 |  |
| O 52 | −2.32 | −127.212 | −123.123 | −4.089 |  |
| O 51 | −2.31 | −127.827 | −123.744 | −4.083 |  |
| O 53 | −2.17 | −126.731 | −122.817 | −3.914 | yes |
| N 13 | −2.05 | −134.253 | −130.614 | −3.639 | yes |
| O 54 | −1.86 | −127.124 | −123.010 | −4.114 | yes |
| Hg 118 | −1.81 | −101.963 | −98.101 | −3.862 | yes |
| O 55 | −1.63 | −126.378 | −122.817 | −3.561 | yes |
| Hg 119 | −1.56 | −101.846 | −97.987 | −3.859 | yes |
| Na 109 | −1.54 | −54.350 | −50.095 | −4.255 | yes |
| O 56 | −1.54 | −127.548 | −123.493 | −4.055 | yes |
| N 14 | −1.48 | −134.991 | −130.846 | −4.145 | yes |
| O 57 | −1.35 | −126.432 | −122.766 | −3.666 | yes |
| H 2 | −1.26 | −41.102 | −37.089 | −4.013 | yes |
| O 58 | −1.23 | −126.350 | −122.698 | −3.651 | yes |
| O 59 | −1.13 | −126.910 | −122.771 | −4.139 | yes |
| O 60 | −0.89 | −126.632 | −122.673 | −3.959 | yes |
| Hg 120 | −0.87 | −102.264 | −98.101 | −4.164 | yes |
| N 15 | −0.57 | −134.727 | −130.511 | −4.217 | yes |
| O 61 | −0.52 | −127.456 | −123.219 | −4.237 | yes |
| O 62 | −0.44 | −127.427 | −123.123 | −4.305 | yes |
| O 63 | −0.38 | −126.936 | −122.683 | −4.252 | yes |
| O 64 | −0.26 | −127.200 | −122.994 | −4.207 | yes |
| N 16 | −0.25 | −135.212 | −130.946 | −4.267 | yes |
| O 65 | −0.24 | −126.928 | −122.698 | −4.229 | yes |
| O 66 | −0.18 | −127.484 | −123.241 | −4.243 | yes |
| O 67 | −0.05 | −127.466 | −123.157 | −4.309 | yes |
| O 68 | 0.01 | −127.378 | −122.994 | −4.384 | yes |
| N 17 | 0.15 | −135.237 | −130.846 | −4.391 | yes |
| Na 110 | 0.42 | −54.892 | −50.265 | −4.627 | yes |
| Na 111 | 0.44 | −54.626 | −50.095 | −4.531 | yes |
| O 69 | 0.61 | −127.950 | −123.158 | −4.792 | yes |
| O 70 | 0.69 | −128.221 | −123.241 | −4.980 | yes |
| O 71 | 0.72 | −128.257 | −123.157 | −5.101 | yes |
| Na 112 | 0.87 | −54.732 | −50.255 | −4.478 | yes |
| O 72 | 0.88 | −127.452 | −123.010 | −4.442 | yes |
| O 73 | 0.94 | −127.234 | −122.673 | −4.561 | yes |
| O 74 | 1.22 | −128.219 | −123.158 | −5.061 | yes |
| N 18 | 1.32 | −136.001 | −130.946 | −5.055 | yes |
| O 75 | 1.39 | −128.688 | −123.402 | −5.286 | yes |
| Na 113 | 1.40 | −55.331 | −50.255 | −5.076 | yes |
| H 3 | 1.61 | −41.793 | −37.089 | −4.704 | yes |
| Hg 121 | 1.61 | −102.753 | −97.987 | −4.766 | yes |
| Na 114 | 1.65 | −55.097 | −50.265 | −4.832 | yes |
| N 19 | 1.65 | −135.798 | −130.964 | −4.833 | yes |
| O 76 | 1.86 | −127.910 | −122.766 | −5.144 | yes |
| O 77 | 2.02 | −128.063 | −123.158 | −4.905 | yes |
| N 20 | 2.09 | −136.538 | −131.229 | −5.309 | yes |
| O 78 | 2.10 | −127.930 | −122.780 | −5.151 | yes |
| N 21 | 2.19 | −136.021 | −130.964 | −5.056 | yes |
| O 79 | 2.38 | −129.240 | −123.744 | −5.497 |  |
| O 80 | 2.39 | −128.126 | −123.402 | −4.725 |  |
| O 81 | 2.40 | −128.332 | −123.466 | −4.866 |  |
| N 22 | 2.48 | −135.729 | −130.614 | −5.115 |  |
| O 83 | 2.49 | −127.894 | −122.683 | −5.211 |  |
| O 84 | 2.52 | −128.614 | −123.466 | −5.148 |  |
| O 86 | 2.54 | −128.909 | −123.493 | −5.416 |  |
| O 82 | 2.54 | −127.634 | −122.780 | −4.854 |  |
| O 85 | 2.57 | −128.464 | −123.219 | −5.245 |  |
| O 87 | 2.81 | −128.052 | −122.771 | −5.281 |  |
| O 88 | 2.87 | −128.296 | −123.158 | −5.138 |  |
| N 23 | 3.26 | −135.703 | −130.511 | −5.192 |  |
| O 89 | 3.27 | −128.275 | −123.744 | −4.531 |  |
| O 90 | 3.27 | −128.194 | −123.123 | −5.071 |  |
| N 24 | 3.32 | −135.957 | −131.229 | −4.727 |  |
| O 91 | 3.50 | −127.942 | −122.817 | −5.125 |  |
| Hg 122 | 3.62 | −103.767 | −98.101 | −5.667 |  |
| N 25 | 3.69 | −135.464 | −130.614 | −4.850 |  |
| O 93 | 3.93 | −127.713 | −122.817 | −4.897 |  |
| Hg 123 | 3.97 | −103.438 | −97.987 | −5.451 |  |
| Na 115 | 4.08 | −55.694 | −50.095 | −5.599 |  |
| O 94 | 4.28 | −128.174 | −123.493 | −4.681 |  |
| N 26 | 4.40 | −135.943 | −130.846 | −5.096 |  |
| O 96 | 4.45 | −127.914 | −122.698 | −5.215 |  |
| H 4 | 4.53 | −42.224 | −37.089 | −5.135 |  |
| O 95 | 4.54 | −127.593 | −122.766 | −4.827 |  |
| O 97 | 4.54 | −127.982 | −122.771 | −5.212 |  |
| O 92 | 4.58 | −128.167 | −123.010 | −5.156 |  |
| Hg 124 | 4.71 | −103.463 | −98.101 | −5.362 |  |
| O 98 | 4.73 | −128.109 | −122.673 | −5.436 |  |
| N 27 | 5.09 | −135.702 | −130.511 | −5.191 |  |
| O 99 | 5.11 | −128.935 | −123.219 | −5.716 |  |
| O 102 | 5.29 | −127.856 | −122.698 | −5.158 |  |
| O 100 | 5.44 | −127.831 | −122.683 | −5.147 |  |
| O 101 | 5.45 | −128.581 | −122.994 | −5.587 |  |
| N 28 | 5.55 | −136.396 | −130.946 | −5.450 |  |
| O 103 | 5.65 | −128.653 | −123.241 | −5.412 |  |
| Na 116 | 5.66 | −56.277 | −50.095 | −6.182 |  |
| O 104 | 5.87 | −128.601 | −123.157 | −5.445 |  |

The 47 inner atoms' mean shift is −4.441 eV, with a scatter of 0.195 about a slope that, if it went on, would drop 2.01 eV from the middle to a side.

No band edges are taken from this face, since its two sides differ, and its middle holds a field of about 0.3 V/Å, in a slab 12 Å thick. Its own highest filled level lies 6.87 and 5.15 eV under the vacuum below and above.

## The (001) face

The slab has 62 atoms in 1 repeat of the crystal, and as cut is 11.3 Å thick. No thicker one was run in DFT.

This is VASP's electrostatic energy of an electron, averaged over planes, on the slab's own zero. Each pair is a height above the slab's middle in Å and the energy in eV.

```
−12.55 3.901; −12.05 3.901; −11.55 3.901; −11.05 3.901; −10.55 3.900; −10.05 3.900; −9.55 3.899; −9.05 3.898; −8.55 3.897; −8.05 3.894; −7.55 3.874; −7.05 3.737; −6.55 2.687; −6.05 −0.398; −5.55 −2.620; −5.05 −3.690; −4.55 −7.774; −4.05 −6.406; −3.55 −4.083; −3.05 −2.812; −2.55 −3.034; −2.05 −3.967; −1.55 −3.897; −1.05 −1.655; −0.55 −5.077; −0.05 −10.009; 0.45 −6.675; 0.95 −1.378; 1.45 −3.718; 1.95 −3.816; 2.45 −3.659; 2.95 −2.227; 3.45 −4.280; 3.95 −5.076; 4.45 −8.707; 4.95 −3.685; 5.45 −3.286; 5.95 −0.690; 6.45 2.008; 6.95 3.654; 7.45 3.862; 7.95 3.892; 8.45 3.897; 8.95 3.898; 9.45 3.899; 9.95 3.900; 10.45 3.900; 10.95 3.900; 11.45 3.901; 11.95 3.901; 12.45 3.901
```

The vacuum level, read 1.5 Å from the cell's edge, is 3.901 eV. It changes by 0.001 eV over the next 0.7 Å inward.

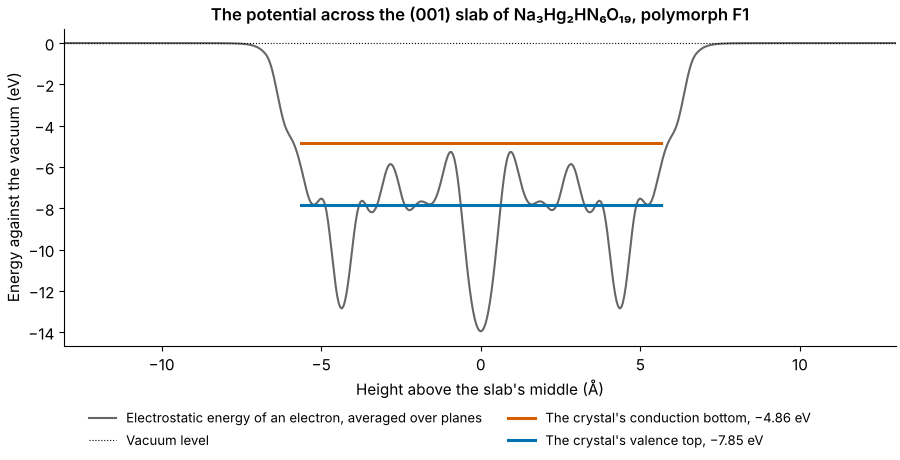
The potential across the (001) slab in r²SCAN+rVV10, with the crystal's band edges placed on it.

VASP printed the potential at each atom's core, and the levels at the k-points of the slab's highest filled one and its lowest empty one:

```
 average (electrostatic) potential at core
       1 -41.7071       2 -41.7071       3-135.4938       4-134.9157       5-135.0278
       6-135.7800       7-135.6590       8-135.8739       9-135.8739      10-135.6590
      11-135.7800      12-135.0278      13-134.9156      14-135.4937      15-127.6978
      16-127.1893      17-127.0883      18-128.1402      19-127.1405      20-127.2414
      21-127.7187      22-128.0028      23-127.1389      24-127.1761      25-128.2067
      26-126.9565      27-127.9824      28-128.3708      29-127.8545      30-128.1276
      31-127.9093      32-128.0672      33-127.7414      34-127.7415      35-128.0672
      36-127.9093      37-128.1276      38-127.8545      39-128.3708      40-127.9825
      41-126.9565      42-128.2067      43-127.1761      44-127.1389      45-128.0028
      46-127.7186      47-127.2414      48-127.1405      49-128.1402      50-127.0883
      51-127.1893      52-127.6978      53 -55.1421      54 -55.2637      55 -55.1451
      56 -55.1450      57 -55.2637      58 -55.1421      59-103.0143      60-102.6095
      61-102.6095      62-103.0143

 k-point     4 :       0.3333    0.3333    0.0000
  band No.  band energies     occupation 
    204      -3.7027      2.00000
    205      -3.6142      2.00000
    206      -3.6109      2.00000
    207      -0.8569      0.00000
    208      -0.8339      0.00000
    209      -0.3337      0.00000

 k-point     1 :       0.0000    0.0000    0.0000
  band No.  band energies     occupation 
    204      -3.6884      2.00000
    205      -3.6311      2.00000
    206      -3.6208      2.00000
    207      -0.8902      0.00000
    208      -0.8269      0.00000
    209      -0.3783      0.00000
```

The potential at each atom's core, in eV, is compared with that at the same site of the crystal. The atoms marked as inner give the shift between the two zeros, and the others show how far the face's influence reaches.

| Atom | Height (Å) | In the slab | In the crystal | Shift | Inner |
| --- | --- | --- | --- | --- | --- |
| O 15 | −6.13 | −127.698 | −123.466 | −4.232 |  |
| O 18 | −6.03 | −128.140 | −123.158 | −4.982 |  |
| O 17 | −5.43 | −127.088 | −122.683 | −4.405 |  |
| N 3 | −5.43 | −135.494 | −130.964 | −4.529 |  |
| O 16 | −5.30 | −127.189 | −123.241 | −3.948 |  |
| Na 53 | −4.70 | −55.142 | −50.095 | −5.047 |  |
| Hg 59 | −4.60 | −103.014 | −97.987 | −5.027 |  |
| N 4 | −4.45 | −134.916 | −130.511 | −4.405 |  |
| O 19 | −4.41 | −127.141 | −122.698 | −4.442 |  |
| O 20 | −4.34 | −127.241 | −123.219 | −4.022 |  |
| N 5 | −4.27 | −135.028 | −130.946 | −4.082 |  |
| O 21 | −4.22 | −127.719 | −123.158 | −4.561 |  |
| O 22 | −3.77 | −128.003 | −122.817 | −5.186 |  |
| O 25 | −3.49 | −128.207 | −122.780 | −5.427 |  |
| O 23 | −3.39 | −127.139 | −122.771 | −4.368 |  |
| N 6 | −3.20 | −135.780 | −130.614 | −5.166 |  |
| O 24 | −3.15 | −127.176 | −123.157 | −4.020 |  |
| O 26 | −2.52 | −126.957 | −122.673 | −4.284 |  |
| O 27 | −2.34 | −127.982 | −122.766 | −5.216 |  |
| Hg 60 | −2.03 | −102.609 | −98.101 | −4.509 | yes |
| H 1 | −1.99 | −41.707 | −37.089 | −4.618 | yes |
| Na 54 | −1.77 | −55.264 | −50.255 | −5.009 | yes |
| Na 55 | −1.76 | −55.145 | −50.265 | −4.880 | yes |
| O 28 | −1.49 | −128.371 | −123.744 | −4.627 | yes |
| O 29 | −1.26 | −127.855 | −123.010 | −4.844 | yes |
| O 30 | −0.51 | −128.128 | −123.493 | −4.634 | yes |
| O 31 | −0.41 | −127.909 | −123.123 | −4.787 | yes |
| N 7 | −0.30 | −135.659 | −130.846 | −4.812 | yes |
| N 8 | −0.22 | −135.874 | −131.229 | −4.645 | yes |
| O 32 | −0.19 | −128.067 | −123.402 | −4.665 | yes |
| O 33 | −0.03 | −127.741 | −122.994 | −4.748 | yes |
| O 34 | 0.03 | −127.742 | −122.994 | −4.748 | yes |
| O 35 | 0.19 | −128.067 | −123.402 | −4.665 | yes |
| N 9 | 0.22 | −135.874 | −131.229 | −4.645 | yes |
| N 10 | 0.30 | −135.659 | −130.846 | −4.812 | yes |
| O 36 | 0.41 | −127.909 | −123.123 | −4.787 | yes |
| O 37 | 0.51 | −128.128 | −123.493 | −4.634 | yes |
| O 38 | 1.26 | −127.855 | −123.010 | −4.844 | yes |
| O 39 | 1.49 | −128.371 | −123.744 | −4.627 | yes |
| Na 56 | 1.76 | −55.145 | −50.265 | −4.880 | yes |
| Na 57 | 1.77 | −55.264 | −50.255 | −5.009 | yes |
| H 2 | 1.99 | −41.707 | −37.089 | −4.618 | yes |
| Hg 61 | 2.03 | −102.609 | −98.101 | −4.509 | yes |
| O 40 | 2.34 | −127.983 | −122.766 | −5.217 |  |
| O 41 | 2.52 | −126.957 | −122.673 | −4.284 |  |
| O 43 | 3.15 | −127.176 | −123.157 | −4.020 |  |
| N 11 | 3.20 | −135.780 | −130.614 | −5.166 |  |
| O 44 | 3.39 | −127.139 | −122.771 | −4.368 |  |
| O 42 | 3.49 | −128.207 | −122.780 | −5.427 |  |
| O 45 | 3.77 | −128.003 | −122.817 | −5.186 |  |
| O 46 | 4.22 | −127.719 | −123.158 | −4.560 |  |
| N 12 | 4.27 | −135.028 | −130.946 | −4.082 |  |
| O 47 | 4.34 | −127.241 | −123.219 | −4.022 |  |
| O 48 | 4.41 | −127.141 | −122.698 | −4.442 |  |
| N 13 | 4.45 | −134.916 | −130.511 | −4.405 |  |
| Hg 62 | 4.60 | −103.014 | −97.987 | −5.027 |  |
| Na 58 | 4.70 | −55.142 | −50.095 | −5.047 |  |
| O 51 | 5.30 | −127.189 | −123.241 | −3.948 |  |
| N 14 | 5.43 | −135.494 | −130.964 | −4.529 |  |
| O 50 | 5.43 | −127.088 | −122.683 | −4.405 |  |
| O 49 | 6.03 | −128.140 | −123.158 | −4.982 |  |
| O 52 | 6.13 | −127.698 | −123.466 | −4.232 |  |

The 24 inner atoms' mean shift is −4.731 eV, with a scatter of 0.134.

So the crystal's valence top lies at 0.784 + (−4.731) = −3.947 eV on the slab's zero. The ionisation energy is 3.901 − (−3.947) = 7.848 eV. The electron affinity is that less the gap, 7.848 − 2.988 = 4.860 eV.

To test the mesh, the slab's starting geometry is run on 3×3×1 and on 4×4×1. The cores' potentials and the planar averages, on each in turn:

```
 average (electrostatic) potential at core
       1 -41.8377       2 -41.8377       3-135.4693       4-134.9363       5-135.1144
       6-135.7920       7-135.7730       8-135.9602       9-135.9602      10-135.7730
      11-135.7921      12-135.1145      13-134.9363      14-135.4692      15-127.6458
      16-127.2975      17-127.1144      18-128.0862      19-127.1583      20-127.3286
      21-127.6766      22-127.9865      23-127.1738      24-127.2619      25-128.1718
      26-127.1232      27-128.0068      28-128.4464      29-127.9682      30-128.2181
      31-128.0217      32-128.1547      33-127.8542      34-127.8542      35-128.1547
      36-128.0217      37-128.2181      38-127.9682      39-128.4464      40-128.0068
      41-127.1232      42-128.1718      43-127.2619      44-127.1738      45-127.9866
      46-127.6767      47-127.3286      48-127.1583      49-128.0862      50-127.1144
      51-127.2975      52-127.6458      53 -55.1762      54 -55.3742      55 -55.2377
      56 -55.2376      57 -55.3743      58 -55.1760      59-102.9853      60-102.6972
      61-102.6972      62-102.9853

−11.55 3.960; −10.05 3.960; −8.55 3.957; −7.05 3.752; −5.55 −2.386; −4.05 −6.334; −2.55 −3.315; −1.05 −1.753; 0.45 −6.777; 1.95 −3.724; 3.45 −4.035; 4.95 −3.953; 6.45 1.737; 7.95 3.948; 9.45 3.960; 10.95 3.960

 average (electrostatic) potential at core
       1 -41.8378       2 -41.8378       3-135.4693       4-134.9363       5-135.1144
       6-135.7920       7-135.7731       8-135.9602       9-135.9602      10-135.7730
      11-135.7921      12-135.1145      13-134.9363      14-135.4693      15-127.6458
      16-127.2975      17-127.1144      18-128.0862      19-127.1583      20-127.3286
      21-127.6767      22-127.9866      23-127.1739      24-127.2619      25-128.1718
      26-127.1232      27-128.0068      28-128.4464      29-127.9682      30-128.2181
      31-128.0218      32-128.1547      33-127.8542      34-127.8542      35-128.1547
      36-128.0218      37-128.2181      38-127.9682      39-128.4464      40-128.0068
      41-127.1232      42-128.1718      43-127.2619      44-127.1739      45-127.9866
      46-127.6767      47-127.3286      48-127.1583      49-128.0862      50-127.1144
      51-127.2975      52-127.6459      53 -55.1762      54 -55.3742      55 -55.2377
      56 -55.2376      57 -55.3743      58 -55.1760      59-102.9853      60-102.6972
      61-102.6972      62-102.9853

−11.55 3.960; −10.05 3.961; −8.55 3.957; −7.05 3.752; −5.55 −2.386; −4.05 −6.334; −2.55 −3.315; −1.05 −1.753; 0.45 −6.777; 1.95 −3.724; 3.45 −4.035; 4.95 −3.953; 6.45 1.737; 7.95 3.948; 9.45 3.960; 10.95 3.960
```

The vacuum level less the inner cores' mean is 3.960 − (−107.962) = 111.922 eV on the first, and 3.960 − (−107.962) = 111.922 on the second.

At each point of the relaxation the driver returned the mean vacuum level and the held cores' mean potential, in eV.

| Point | Vacuum | Cores | Difference |
| --- | --- | --- | --- |
| 1 | 3.960 | −107.962 | 111.922 |
| 2 | 3.901 | −107.856 | 111.757 |
| 3 | 3.901 | −107.861 | 111.762 |

For both energies the error in eV is 0.134 for the inner cores' scatter, 0.005 for the last step of the relaxation and 0.000 for the mesh, which combine as √(0.134² + 0.005² + 0.000²) = 0.134. The slab's highest filled level lies 0.34 eV above the crystal's valence top. Within the atoms' spheres it is 98% O p, with 66% on the 42% of the atoms that lie within 2.5 Å of the outermost. The slab's lowest empty level lies 0.07 eV above the crystal's conduction bottom. Within the atoms' spheres it is 39% Hg s, 37% O p and 9% O s, with 67% on the 42% of the atoms that lie within 2.5 Å of the outermost.

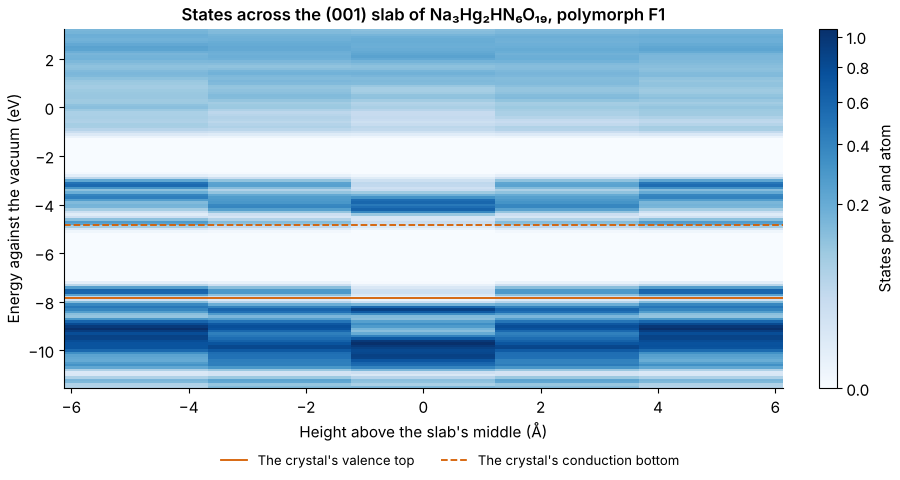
The density of states in slices across the (001) slab in r²SCAN+rVV10, counting only what lies within the atoms' spheres, with each atom shared between its two nearest slices. It comes from a 3×3×1 mesh with each level broadened by a Gaussian of 0.1 eV, so edges are blurred and a wide band can show false dips. The colour scale is stretched at its low end, so that faint states show.

These are the states per eV and atom near the edges, by slices of height in Å, for the upper half of the slab. Energies are in eV from the crystal's valence top.

| Energy | −1.2 to 1.2 | 1.2 to 3.7 | 3.7 to 6.1 |
| --- | --- | --- | --- |
| −2.46 | 0.876 | 0.511 | 0.226 |
| −2.26 | 0.842 | 0.530 | 0.331 |
| −2.06 | 0.887 | 0.848 | 0.729 |
| −1.86 | 1.054 | 0.720 | 0.747 |
| −1.66 | 0.687 | 0.539 | 0.871 |
| −1.46 | 0.202 | 0.426 | 0.785 |
| −1.26 | 0.163 | 0.740 | 1.057 |
| −1.06 | 0.342 | 0.692 | 0.812 |
| −0.86 | 0.126 | 0.260 | 0.295 |
| −0.66 | 0.346 | 0.272 | 0.125 |
| −0.46 | 0.874 | 0.594 | 0.393 |
| −0.26 | 0.162 | 0.187 | 0.380 |
| −0.06 | 0.001 | 0.008 | 0.022 |
| 0.14 | 0.011 | 0.123 | 0.252 |
| 0.34 | 0.023 | 0.285 | 0.595 |
| 0.54 | 0.002 | 0.023 | 0.049 |
| 0.74 | 0.000 | 0.000 | 0.000 |
| 0.94 | 0.000 | 0.000 | 0.000 |
| 1.54 | 0.000 | 0.000 | 0.000 |
| 1.74 | 0.000 | 0.000 | 0.000 |
| 1.94 | 0.000 | 0.000 | 0.000 |
| 2.14 | 0.000 | 0.000 | 0.000 |
| 2.34 | 0.000 | 0.000 | 0.000 |
| 2.54 | 0.000 | 0.000 | 0.000 |
| 2.74 | 0.000 | 0.000 | 0.000 |
| 2.94 | 0.008 | 0.040 | 0.081 |
| 3.14 | 0.027 | 0.132 | 0.270 |
| 3.34 | 0.013 | 0.012 | 0.020 |
| 3.54 | 0.373 | 0.107 | 0.024 |
| 3.74 | 0.530 | 0.380 | 0.154 |
| 3.94 | 0.578 | 0.316 | 0.154 |
| 4.14 | 0.319 | 0.252 | 0.412 |
| 4.34 | 0.091 | 0.114 | 0.203 |
| 4.54 | 0.021 | 0.137 | 0.327 |
| 4.74 | 0.041 | 0.225 | 0.473 |
| 4.94 | 0.005 | 0.027 | 0.052 |
| 5.14 | 0.000 | 0.000 | 0.000 |
| 5.34 | 0.000 | 0.000 | 0.000 |

## The alignment

| Face | Ionisation energy, r²SCAN+rVV10 (eV) | Electron affinity (eV) |
| --- | --- | --- |
| (001) | 7.85 | 4.86 |

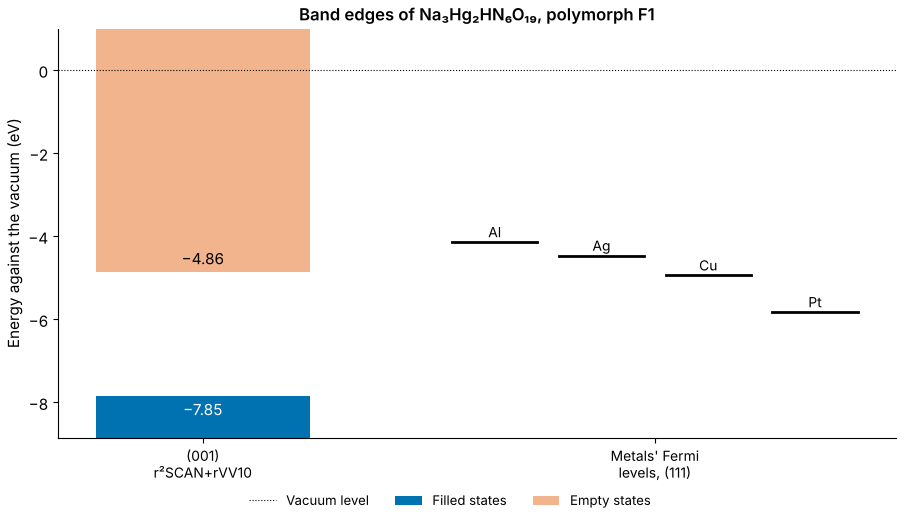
The band edges against the vacuum, face by face, beside the Fermi levels of metals as calculated in r²SCAN+rVV10.

In r²SCAN+rVV10 the (001) slab has a filled level 0.34 eV above the valence top, with 66% of it on the outer 42% of the atoms.

By the Schottky–Mott rule a metal of work function Φ has a barrier of Φ less the affinity for electrons, and of the ionisation energy less Φ for holes. A negative barrier means that carriers spill in. Real interfaces have states of their own, which draw the barriers toward a common value. The metals' work functions come from (111) slabs, calculated in r²SCAN+rVV10 by the same method. For each, the Fermi level and the planar average were:

```
Al, 9 layers, 20×20×1 mesh

 E-fermi :   4.0038     XC(G=0):  -7.6679     alpha+bet : -9.9940

−14.64 8.146; −13.14 8.146; −11.64 8.032; −10.14 3.371; −8.64 −3.695; −7.14 −11.490; −5.64 3.044; −4.14 −6.661; −2.64 −9.401; −1.14 3.188; 0.36 −9.142; 1.86 −6.858; 3.36 3.047; 4.86 −11.383; 6.36 −4.547; 7.86 2.814; 9.36 −13.411; 10.86 7.278; 12.36 8.130; 13.86 8.147; 15.36 8.145
```

So Al has 8.146 − (4.004) = 4.14 eV.

```
Ag, 9 layers, 20×20×1 mesh

 E-fermi :   3.0705     XC(G=0):  -8.9833     alpha+bet : -6.3007

−15.12 7.538; −13.62 7.537; −12.12 7.489; −10.62 5.384; −9.12 −10.134; −7.62 −4.396; −6.12 2.654; −4.62 −13.264; −3.12 0.235; −1.62 −0.237; −0.12 −13.071; 1.38 2.918; 2.88 −5.026; 4.38 −9.917; 5.88 3.656; 7.38 −9.875; 8.88 −4.741; 10.38 3.585; 11.88 7.450; 13.38 7.536; 14.88 7.538
```

So Ag has 7.538 − (3.070) = 4.47 eV.

```
Cu, 10 layers, 22×22×1 mesh

 E-fermi :   1.7365     XC(G=0):  -9.4817     alpha+bet : -7.3724

−14.81 6.679; −13.31 6.674; −11.81 6.627; −10.31 4.255; −8.81 −5.879; −7.31 −8.695; −5.81 −1.137; −4.31 0.255; −2.81 −7.567; −1.31 −7.301; 0.19 0.661; 1.69 −1.623; 3.19 −9.003; 4.69 −5.147; 6.19 1.355; 7.69 −3.765; 9.19 −9.046; 10.69 5.743; 12.19 6.656; 13.69 6.675; 15.19 6.680
```

So Cu has 6.679 − (1.736) = 4.94 eV.

```
Pt, 9 layers, 20×20×1 mesh

 E-fermi :   4.3449     XC(G=0): -10.1580     alpha+bet : -9.2344

−14.69 10.172; −13.19 10.170; −11.69 10.127; −10.19 6.765; −8.69 −10.223; −7.19 −10.721; −5.69 3.965; −4.19 −12.144; −2.69 −10.215; −1.19 3.995; 0.31 −12.902; 1.81 −9.117; 3.31 3.831; 4.81 −13.684; 6.31 −8.427; 7.81 4.113; 9.31 −14.334; 10.81 9.616; 12.31 10.164; 13.81 10.171; 15.31 10.172
```

So Pt has 10.172 − (4.345) = 5.83 eV.

The barriers are those on (001) in r²SCAN+rVV10, whose ionisation energy is 7.85 eV and affinity 4.86 eV.

| Metal | Φ on (111) (eV) | Barrier for electrons (eV) | Barrier for holes (eV) |
| --- | --- | --- | --- |
| Al | 4.14 | −0.72 | 3.71 |
| Ag | 4.47 | −0.39 | 3.38 |
| Cu | 4.94 | 0.08 | 2.90 |
| Pt | 5.83 | 0.97 | 2.02 |

## Wall times

VASP, r²SCAN+rVV10: the crystal of 62 atoms on a 3×3×2 mesh took 6 minutes on a machine with 60 CPU cores.

## Result

On (001), the lowest of the faces that give band edges in DFT, the ionisation energy is 7.85 ± 0.13 eV and the electron affinity 4.86 ± 0.13 eV in r²SCAN+rVV10, with a gap of 2.99 eV. The error in eV is 0.134 for the inner cores' scatter, 0.005 for the last step of the relaxation and 0.000 for the mesh, which combine as √(0.134² + 0.005² + 0.000²) = 0.134, and leaves out the functional's own.

By the Schottky–Mott rule, which ignores the interface's own states, the barrier for electrons from Al is none, and that for holes from Pt is 2.02 eV. Water's redox levels weren't simulated, so nothing is claimed about splitting it.

## Limits

The faces are clean and in vacuum. Water, adsorbates or another termination add dipoles, which would move these levels. Spin–orbit coupling is left out, and would move an edge that lies on a heavy element. (110) gives no band edges, since its two sides differ, and its middle holds a field of about 0.3 V/Å, in a slab 12 Å thick. There is no hybrid correction, since its run on the crystal didn't finish, so the gap is probably too narrow and the ionisation energy too small.
